# Inelastic neutron scattering: K3CrB2O6, polymorph S4

The nominal charges in K3CrB2O6 are K +1, Cr +3, B +3 and O -2.

The phonons here are calculated in the learned interatomic potential that was used for the structure search.

A neutron that creates a phonon loses that phonon's energy, so the scattering at each momentum transfer Q maps the spectrum. For one mode of angular frequency ω and eigenvector e, the strength is |Σ b·exp(−Q·U·Q/2)·(Q·e)/√m|²·(n + 1)·ħ/(2ω). Σ runs over the primitive cell's N atoms, b is the natural element's coherent scattering length in pymatgen's table, U the atom's mean square displacement, m its mass and n the mode's occupation. The dynamical matrix is taken at Q with the atoms' positions in its phases, so e already holds the phase factor through which the atoms interfere. S(Q, E) is the sum of the strengths in an energy bin, averaged over the directions of Q, and divided by N and by the bin's width. Modes under 0.1 THz are left out.

## Polymorph S4

The phonons are the learned potential's, from a supercell of 2808 atoms. In each of 40 shells of Q, 0.25 1/Å thick, 100 vectors were drawn at random. The table gives S(Q, E) in thousandths of fm² per meV and atom, averaged over ranges of Q in 1/Å. Empty rows are skipped. Below the optical modes the scattering comes from few of the vectors, and is the least sure. Warming fills the low modes, but its thermal factor also weakens every one-phonon line, so the warm spectrum can lie under the cold one at high energies.

| Energy (meV) | 20 K, Q 0 to 2 | 20 K, Q 2 to 4 | 20 K, Q 4 to 6 | 20 K, Q 6 to 8 | 20 K, Q 8 to 10 | 300 K, Q 2 to 10 |
| --- | --- | --- | --- | --- | --- | --- |
| 0.0 to 2.6 | 0.3 | 0.8 | 3.3 | 23.6 | 5.8 | 54.2 |
| 2.6 to 5.2 | 1.5 | 13.0 | 34.2 | 72.7 | 82.8 | 182.0 |
| 5.2 to 7.8 | 2.0 | 19.3 | 53.4 | 91.0 | 126.1 | 189.9 |
| 7.8 to 10.4 | 2.9 | 30.4 | 87.3 | 136.4 | 193.8 | 222.7 |
| 10.4 to 13.0 | 2.3 | 21.8 | 63.3 | 98.5 | 146.4 | 131.5 |
| 13.0 to 15.6 | 2.1 | 16.1 | 47.0 | 78.8 | 118.3 | 90.0 |
| 15.6 to 18.2 | 1.9 | 14.6 | 40.0 | 66.4 | 101.3 | 67.1 |
| 18.2 to 20.8 | 1.9 | 13.2 | 38.9 | 61.8 | 93.5 | 58.3 |
| 20.8 to 23.5 | 2.3 | 15.6 | 44.3 | 71.4 | 104.9 | 61.1 |
| 23.5 to 26.1 | 2.8 | 14.8 | 41.1 | 71.9 | 110.4 | 58.6 |
| 26.1 to 28.7 | 1.6 | 9.0 | 23.4 | 42.0 | 62.2 | 32.3 |
| 28.7 to 31.3 | 2.3 | 13.1 | 35.7 | 60.8 | 90.6 | 44.3 |
| 31.3 to 33.9 | 2.2 | 10.7 | 27.0 | 48.6 | 70.5 | 34.2 |
| 33.9 to 36.5 | 3.2 | 13.1 | 33.8 | 60.0 | 86.9 | 40.3 |
| 36.5 to 39.1 | 1.9 | 7.3 | 18.3 | 32.7 | 47.9 | 20.8 |
| 39.1 to 41.7 | 1.6 | 8.4 | 21.2 | 38.4 | 54.6 | 24.0 |
| 41.7 to 44.3 | 1.5 | 9.2 | 26.6 | 42.5 | 63.4 | 28.3 |
| 44.3 to 46.9 | 0.7 | 5.2 | 18.4 | 26.8 | 45.5 | 18.8 |
| 46.9 to 49.5 | 0.6 | 4.4 | 13.7 | 21.0 | 32.7 | 13.9 |
| 49.5 to 52.1 | 0.7 | 3.7 | 14.5 | 19.6 | 31.9 | 13.8 |
| 52.1 to 54.7 | 0.4 | 2.3 | 9.6 | 12.7 | 21.7 | 9.1 |
| 54.7 to 57.3 | 0.5 | 2.0 | 9.0 | 12.3 | 23.6 | 9.1 |
| 57.3 to 59.9 | 0.1 | 0.6 | 3.1 | 4.2 | 7.5 | 3.0 |
| 59.9 to 62.5 | 0.1 | 0.1 | 0.6 | 1.1 | 1.4 | 0.6 |
| 62.5 to 65.1 | 0.0 | 0.0 | 0.0 | 0.0 | 0.0 | 0.0 |
| 67.8 to 70.4 | 0.4 | 2.0 | 7.3 | 11.7 | 18.9 | 6.6 |
| 70.4 to 73.0 | 1.3 | 7.3 | 25.6 | 41.1 | 63.0 | 23.8 |
| 80.8 to 83.4 | 0.4 | 2.7 | 12.1 | 17.3 | 25.4 | 10.4 |
| 83.4 to 86.0 | 0.6 | 2.5 | 10.8 | 16.4 | 24.4 | 9.7 |
| 86.0 to 88.6 | 0.5 | 1.7 | 6.6 | 11.1 | 17.1 | 6.6 |
| 91.2 to 93.8 | 0.2 | 5.1 | 14.6 | 24.2 | 36.8 | 14.5 |
| 93.8 to 96.4 | 0.2 | 4.8 | 13.7 | 23.0 | 36.3 | 13.7 |
| 112.0 to 114.7 | 1.1 | 3.0 | 9.8 | 18.4 | 25.6 | 9.4 |
| 114.7 to 117.3 | 1.0 | 2.8 | 9.6 | 18.0 | 24.0 | 9.4 |
| 143.3 to 145.9 | 0.2 | 3.6 | 4.4 | 11.9 | 16.0 | 6.3 |
| 145.9 to 148.5 | 0.2 | 4.1 | 5.0 | 14.0 | 17.2 | 7.2 |
| 148.5 to 151.1 | 0.2 | 2.0 | 2.3 | 5.7 | 8.3 | 3.3 |
| 151.1 to 153.7 | 0.1 | 0.7 | 0.9 | 2.3 | 3.5 | 1.3 |
| 161.6 to 164.2 | 0.4 | 4.8 | 5.9 | 16.1 | 22.3 | 9.1 |
| 164.2 to 166.8 | 0.0 | 0.6 | 0.7 | 2.4 | 2.7 | 1.2 |
| 166.8 to 169.4 | 0.1 | 1.1 | 1.1 | 3.4 | 4.6 | 1.9 |
| 169.4 to 172.0 | 0.1 | 1.3 | 1.5 | 4.0 | 5.9 | 2.4 |
| 172.0 to 174.6 | 0.1 | 1.5 | 1.7 | 5.3 | 6.3 | 2.8 |
| 174.6 to 177.2 | 0.0 | 0.1 | 0.2 | 0.6 | 0.9 | 0.3 |

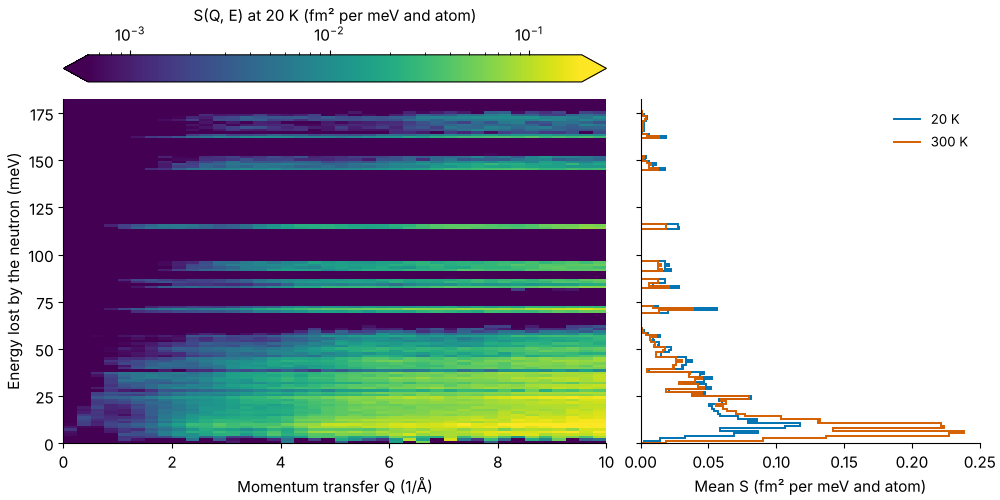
The coherent one-phonon scattering by a powder of S4 at 20 K (left, on a logarithmic scale), and its mean over Q from 2 to 10 1/Å at two temperatures (right). The speckle comes from sampling 100 vectors in each shell of Q.

These are the peaks of the mean spectrum at 20 K. A peak is a bin, 1.30 meV wide, that stands over three combined standard errors above the dip between it and any higher one. The search starts after the first bin that lies wholly above 0.1 THz, and at most the ten highest are listed.

| Energy (meV) | THz | S (fm² per meV and atom) | Standard error of S over ten batches of directions |
| --- | --- | --- | --- |
| 5.9 | 1.42 | 0.0864 | ±0.0022 |
| 9.8 | 2.36 | 0.1177 | ±0.0023 |
| 24.1 | 5.83 | 0.0813 | ±0.0008 |
| 26.7 | 6.46 | 0.0477 | ±0.0007 |
| 29.3 | 7.09 | 0.0521 | ±0.0010 |
| 34.5 | 8.35 | 0.0529 | ±0.0013 |
| 43.6 | 10.55 | 0.0378 | ±0.0012 |
| 71.0 | 17.17 | 0.0559 | ±0.0007 |
| 82.7 | 20.00 | 0.0285 | ±0.0004 |
| 114.0 | 27.57 | 0.0284 | ±0.0004 |

## Limits

As a test, six supercells were drawn from the harmonic phonons' own distribution of displacements, with zero-point motion. This is the rms force that the harmonic constants miss in them, as a share of the whole, at the first of 100, 300 and 600 K where it passes 40%. The test's supercell is smaller than the phonons', and has harmonic constants of its own. A large share need not shift an element's mean frequency much.

| T (K) | All atoms of S4 | B | O | K | Cr |
| --- | --- | --- | --- | --- | --- |
| 600 | 30% | 24% | 33% | 43% | 27% |

The bars cover the sampling alone. Incoherent scattering, absorption, scattering by several phonons and the modes' widths are left out, as is which Q and E an instrument can reach. For K in S4 43% of the rms force isn't harmonic at 600 K, so that element's motion is rough from there. No separate long-range electric term is added to the phonons, so the splitting of longitudinal from transverse optical modes is missing at Γ and rough near it. Neutrons are strongly absorbed by natural B, and that absorption is left out. The potential has no spins, and magnetic scattering is left out.
